# The orderings of Bi3SbW3I32 on framework F3

The nominal charges in Bi3SbW3I32 are Bi +3, Sb +5, W +6 and I -1. This lists ways in which its elements can be arranged on one framework, each relaxed, atoms and cell together. These energies come from a learned interatomic potential, not from DFT, and are for static structures at zero pressure.

Framework F3 was taken from state S7. In its cell of 39 atoms, Sb and Bi share sites, which gives 4 arrangements. With the shared sites taken as alike it has space group P1, and 1 symmetry operations map the cell on itself. Symmetry leaves 4 distinct ones, and all were relaxed.

The mean cell, in Å and degrees: a 11.465, b 11.554, c 13.729, α 100.7, β 93.5, γ 119.2
Its other atoms, in fractional coordinates:
W 0.666 0.499 0.522
W 0.340 0.836 0.537
W 0.988 0.161 0.502
I 0.130 0.026 0.152
I 0.601 0.655 0.644
I 0.942 0.601 0.152
I 0.915 0.298 0.630
I 0.959 0.131 0.861
I 0.918 0.638 0.633
I 0.800 0.159 0.142
I 0.217 0.433 0.138
I 0.052 0.992 0.355
I 0.664 0.253 0.887
I 0.219 0.011 0.962
I 0.115 0.565 0.890
I 0.928 0.961 0.595
I 0.664 0.748 0.145
I 0.526 0.844 0.887
I 0.533 0.325 0.170
I 0.833 0.692 0.886
I 0.398 0.891 0.174
I 0.406 0.427 0.876
I 0.271 0.972 0.684
I 0.262 0.636 0.636
I 0.740 0.339 0.407
I 0.416 0.355 0.410
I 0.077 0.336 0.387
I 0.421 0.698 0.403
I 0.741 0.016 0.390
I 0.740 0.661 0.395
I 0.403 0.029 0.440
I 0.238 0.277 0.604
I 0.594 0.972 0.644
I 0.587 0.323 0.643
I 0.090 0.696 0.427
The shared sites:
1 0.387 0.647 0.007
2 0.960 0.343 0.006
3 0.518 0.085 0.045
4 0.697 0.532 0.018

Each line gives the elements on the shared sites in that order, the space group before relaxing if it isn't P1, the number of arrangements that symmetry makes the same as this one, the relaxed volume in Å³/atom, and the energy in meV per atom above the lowest state of Bi3SbW3I32 that the search found. 

Sb Bi Bi Bi, ×1, 39.33, +2.9
Bi Bi Bi Sb, ×1, 39.34, +1.0
Bi Bi Sb Bi, ×1, 39.41, +3.6
Bi Sb Bi Bi, ×1, 39.33, +2.8

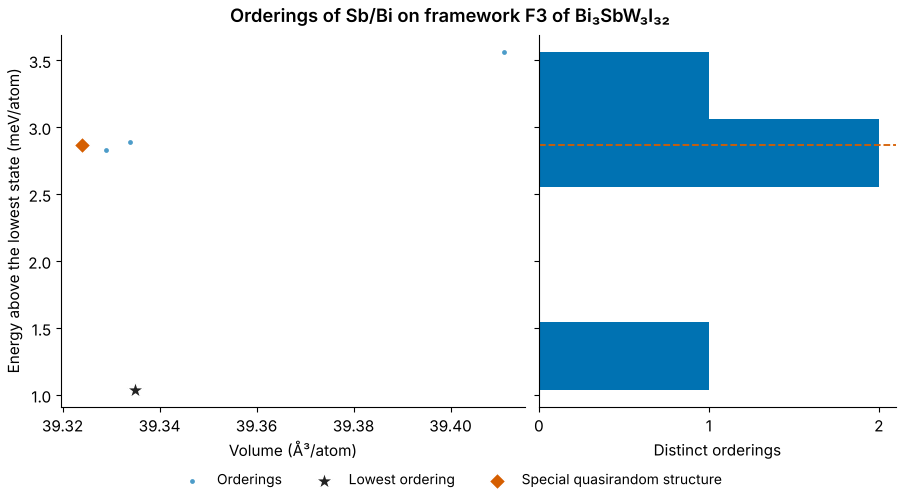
The 4 distinct orderings of Sb/Bi in the 39-atom cell of framework F3 lie from +1.0 to +3.6 meV/atom once relaxed. The special quasirandom structure lies at +2.9. The mean over all arrangements is +2.6.
